# Inelastic neutron scattering: KH2Pb2AuO4, polymorph S72

The nominal charges in KH2Pb2AuO4 are K +1, H +1, Pb +2, Au +1 and O -2.

The phonons here are calculated in the learned interatomic potential that was used for the structure search.

A neutron that creates a phonon loses that phonon's energy, so the scattering at each momentum transfer Q maps the spectrum. For one mode of angular frequency ω and eigenvector e, the strength is |Σ b·exp(−Q·U·Q/2)·(Q·e)/√m|²·(n + 1)·ħ/(2ω). Σ runs over the primitive cell's N atoms, b is the natural element's coherent scattering length in pymatgen's table, U the atom's mean square displacement, m its mass and n the mode's occupation. The dynamical matrix is taken at Q with the atoms' positions in its phases, so e already holds the phase factor through which the atoms interfere. S(Q, E) is the sum of the strengths in an energy bin, averaged over the directions of Q, and divided by N and by the bin's width. Modes under 0.1 THz are left out.

## Polymorph S72

The phonons are the learned potential's, from a supercell of 2360 atoms. In each of 40 shells of Q, 0.25 1/Å thick, 100 vectors were drawn at random. The table gives S(Q, E) in thousandths of fm² per meV and atom, averaged over ranges of Q in 1/Å. Empty rows are skipped. Below the optical modes the scattering comes from few of the vectors, and is the least sure. Warming fills the low modes, but its thermal factor also weakens every one-phonon line, so the warm spectrum can lie under the cold one at high energies.

| Energy (meV) | 20 K, Q 0 to 2 | 20 K, Q 2 to 4 | 20 K, Q 4 to 6 | 20 K, Q 6 to 8 | 20 K, Q 8 to 10 | 300 K, Q 2 to 10 |
| --- | --- | --- | --- | --- | --- | --- |
| 0.0 to 2.6 | 2.1 | 25.3 | 69.2 | 126.7 | 187.8 | 485.5 |
| 2.6 to 5.2 | 5.7 | 58.2 | 154.9 | 262.7 | 406.7 | 630.6 |
| 5.2 to 7.8 | 5.3 | 62.4 | 143.5 | 262.8 | 388.4 | 430.2 |
| 7.8 to 10.4 | 3.4 | 37.3 | 89.8 | 156.6 | 230.4 | 204.3 |
| 10.4 to 12.9 | 3.7 | 29.9 | 80.5 | 123.7 | 171.7 | 123.6 |
| 12.9 to 15.5 | 2.3 | 19.9 | 49.9 | 80.5 | 115.7 | 70.7 |
| 15.5 to 18.1 | 2.2 | 22.3 | 60.6 | 70.4 | 103.1 | 52.2 |
| 18.1 to 20.7 | 1.3 | 18.6 | 50.2 | 52.2 | 76.6 | 34.9 |
| 20.7 to 23.3 | 1.5 | 19.7 | 52.5 | 82.3 | 106.3 | 41.6 |
| 23.3 to 25.9 | 1.0 | 11.9 | 28.5 | 31.4 | 46.3 | 19.6 |
| 25.9 to 28.5 | 1.0 | 15.3 | 35.9 | 46.6 | 63.1 | 26.0 |
| 28.5 to 31.1 | 1.0 | 13.4 | 31.7 | 36.1 | 51.8 | 21.4 |
| 31.1 to 33.7 | 1.3 | 13.7 | 34.2 | 42.2 | 58.4 | 23.6 |
| 33.7 to 36.3 | 0.8 | 6.0 | 15.0 | 25.2 | 33.6 | 14.3 |
| 36.3 to 38.8 | 0.8 | 6.3 | 18.3 | 31.7 | 40.1 | 15.5 |
| 38.8 to 41.4 | 1.1 | 10.9 | 31.2 | 49.6 | 69.4 | 20.8 |
| 41.4 to 44.0 | 0.9 | 6.9 | 19.3 | 32.0 | 47.1 | 16.5 |
| 44.0 to 46.6 | 1.4 | 10.5 | 28.2 | 47.7 | 70.5 | 22.7 |
| 46.6 to 49.2 | 0.9 | 6.8 | 19.5 | 35.3 | 42.2 | 14.8 |
| 49.2 to 51.8 | 0.8 | 4.1 | 11.9 | 22.2 | 30.5 | 9.9 |
| 51.8 to 54.4 | 0.8 | 4.1 | 10.3 | 17.5 | 25.5 | 8.6 |
| 54.4 to 57.0 | 0.6 | 3.7 | 8.5 | 15.4 | 22.6 | 7.3 |
| 57.0 to 59.6 | 0.5 | 4.4 | 12.0 | 21.5 | 29.2 | 9.7 |
| 59.6 to 62.1 | 0.5 | 3.8 | 9.8 | 16.5 | 28.2 | 8.2 |
| 62.1 to 64.7 | 0.7 | 5.8 | 14.0 | 25.2 | 37.8 | 11.4 |
| 64.7 to 67.3 | 0.4 | 1.6 | 5.7 | 8.5 | 13.4 | 4.0 |
| 67.3 to 69.9 | 0.0 | 0.1 | 0.2 | 0.6 | 0.6 | 0.2 |
| 77.7 to 80.3 | 0.7 | 6.4 | 13.9 | 15.3 | 12.0 | 5.8 |
| 80.3 to 82.9 | 1.0 | 8.5 | 16.6 | 17.2 | 13.7 | 6.8 |
| 82.9 to 85.4 | 0.9 | 6.8 | 8.9 | 14.1 | 10.4 | 4.7 |
| 85.4 to 88.0 | 0.9 | 6.1 | 9.7 | 12.5 | 9.6 | 4.5 |
| 88.0 to 90.6 | 0.9 | 7.4 | 10.5 | 12.2 | 10.8 | 4.9 |
| 93.2 to 95.8 | 0.9 | 5.0 | 10.2 | 10.1 | 9.4 | 4.1 |
| 95.8 to 98.4 | 1.1 | 5.2 | 10.6 | 10.4 | 9.4 | 4.3 |
| 98.4 to 101.0 | 1.6 | 6.3 | 10.9 | 15.0 | 12.6 | 5.3 |
| 101.0 to 103.6 | 2.7 | 8.9 | 19.8 | 21.7 | 19.1 | 8.3 |
| 108.8 to 111.3 | 4.6 | 24.9 | 44.9 | 54.8 | 48.8 | 18.3 |
| 111.3 to 113.9 | 0.2 | 1.1 | 1.1 | 2.4 | 2.0 | 0.7 |
| 126.9 to 129.5 | 3.9 | 23.0 | 43.1 | 55.5 | 56.1 | 23.0 |
| 440.2 to 442.8 | 0.9 | 5.4 | 12.2 | 20.4 | 19.3 | 5.9 |
| 445.4 to 447.9 | 1.1 | 4.7 | 10.0 | 14.9 | 14.6 | 4.1 |
| 447.9 to 450.5 | 0.3 | 0.9 | 2.2 | 3.0 | 2.5 | 0.8 |

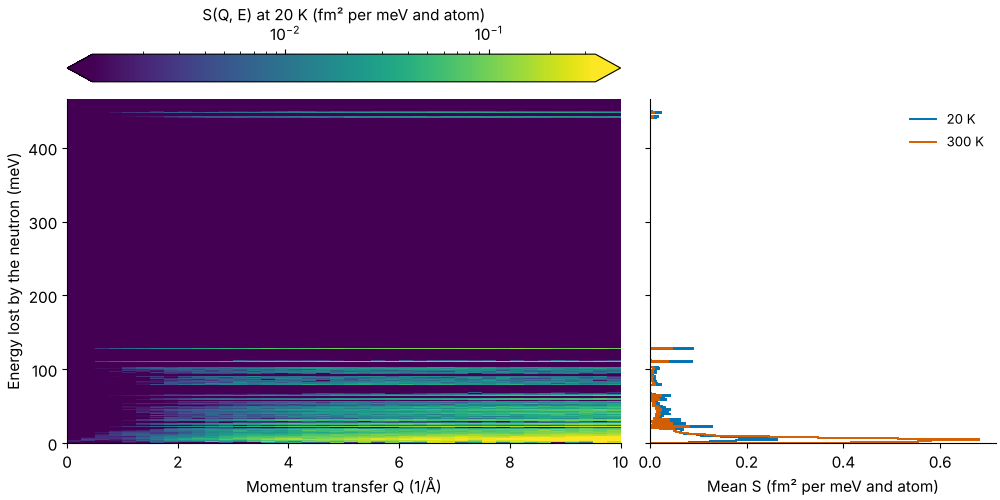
The coherent one-phonon scattering by a powder of S72 at 20 K (left, on a logarithmic scale), and its mean over Q from 2 to 10 1/Å at two temperatures (right). The speckle comes from sampling 100 vectors in each shell of Q.

These are the peaks of the mean spectrum at 20 K. A peak is a bin, 1.29 meV wide, that stands over three combined standard errors above the dip between it and any higher one. The search starts after the first bin that lies wholly above 0.1 THz, and at most the ten highest are listed.

| Energy (meV) | THz | S (fm² per meV and atom) | Standard error of S over ten batches of directions |
| --- | --- | --- | --- |
| 4.5 | 1.10 | 0.2630 | ±0.0041 |
| 22.7 | 5.48 | 0.1280 | ±0.0018 |
| 26.5 | 6.42 | 0.0721 | ±0.0026 |
| 30.4 | 7.36 | 0.0619 | ±0.0017 |
| 39.5 | 9.55 | 0.0430 | ±0.0009 |
| 46.0 | 11.11 | 0.0409 | ±0.0009 |
| 58.9 | 14.24 | 0.0332 | ±0.0013 |
| 64.1 | 15.50 | 0.0414 | ±0.0011 |
| 110.7 | 26.77 | 0.0867 | ±0.0018 |
| 128.8 | 31.15 | 0.0888 | ±0.0019 |

## Limits

As a test, six supercells were drawn from the harmonic phonons' own distribution of displacements, with zero-point motion. This is the rms force that the harmonic constants miss in them, as a share of the whole, at the first of 100, 300 and 600 K where it passes 40%. The test's supercell is smaller than the phonons', and has harmonic constants of its own. A large share need not shift an element's mean frequency much.

| T (K) | All atoms of S72 | H | O | K | Au | Pb |
| --- | --- | --- | --- | --- | --- | --- |
| 100 | 50% | 51% | 49% | 35% | 17% | 25% |

The bars cover the sampling alone. Incoherent scattering, absorption, scattering by several phonons and the modes' widths are left out, as is which Q and E an instrument can reach. With the force constants interpolated between the supercell's own wave vectors, S72 has imaginary modes down to 0.23i THz, which are left out of any sum that meets them. At q = (0, 1/10, 1/10) in the conventional cell's reciprocal axes, interpolation gives 0.23i THz, and a supercell that holds that wave vector gives 0.21 THz. So that mode is an artefact of the interpolation. In S72 50% of the rms force at 100 K isn't harmonic, so its values at that temperature and above are rough. No separate long-range electric term is added to the phonons, so the splitting of longitudinal from transverse optical modes is missing at Γ and rough near it. Ordinary hydrogen scatters mostly incoherently, so a measured spectrum would follow its own motion instead.
